# Growing a film: the amorphous limit and substrates: ZnSb12O19, polymorph S1

The nominal charges in ZnSb12O19 are Zn +2, Sb +3 and O -2.

Five copies of S1, of 128 atoms each, were melted in the learned potential at 2500 K, which is superheated and no melting point, and held there for 8 ps. Each liquid was relaxed as it stood, and also cooled from 1875 to 500 K at 43 K/ps and then relaxed.

To melt it, the crystal was expanded and heated in steps. The slowest element's mean square displacement in each step, as the median of the five, and then in each held liquid over its second half:
```
1200 K  0.36 Å²
1600 K  1.08 Å²
2000 K  2.77 Å²
2500 K  8.49 Å²
in the liquids: 11.9 14.6 8.1 13.9 6.3 Å²
```

Energies in meV/atom at 0 K. Strongest Bragg peak (S1 has 0.67; above 0.5 not counted as a glass). Share of the nominal anions bonded to another one.
```
melt  quench   E - E(S1)  V/V(S1)  Bragg peak  paired anions
   1  at once      +83.0     1.10        0.12           0.00
   2  at once      +86.4     1.14        0.14           0.00
   3  at once     +100.1     1.19        0.16           0.00
   4  at once      +96.6     1.17        0.14           0.00
   5  at once      +85.8     1.16        0.17           0.00
   1  cooled       +55.0     1.20        0.16           0.00
   2  cooled       +54.2     1.17        0.16           0.00
   3  cooled       +63.6     1.18        0.15           0.00
   4  cooled       +55.8     1.16        0.13           0.00
   5  cooled       +54.2     1.12        0.13           0.00
at once: 5 glasses, lowest +83.0, mean +90.4, standard deviation 7.5
cooled: 5 glasses, lowest +54.2, mean +56.6, standard deviation 4.0
```

The samples are small and were cooled in picoseconds, so a real amorphous film would lie lower, and the limit is an upper bound. The standard deviation is between melts, and leaves out the error of the potential. Only lattices were compared, with nothing calculated of the interface or of reactions at it. Matches in large cells often arise by chance.

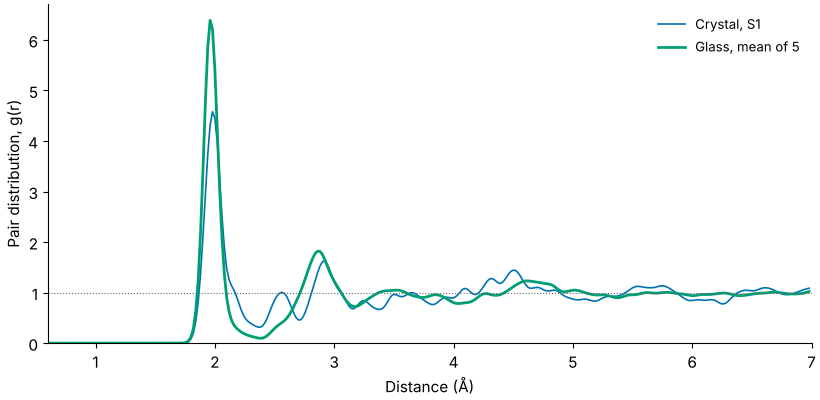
The pair distribution of all atoms in S1 and in the cooled glasses, broadened by 0.05 Å.

Each close polymorph's matches follow. Planes are indexed in the conventional cell on the first line, and a positive strain stretches the film.

```
S1: P1, a b c 9.617 9.903 12.556, angles 68.5 75.4 84.9, from DFT, at this ordering's positions with shared sites taken as one
substrate  face        film plane  cells, film:substrate  area (Å²)  film's strains (%)
Au         (1 1 1)     (1 0 0)                      1:16      116.6  +2.31 -1.49
Al2O3      (0 0 0 1)   (0 1 1)                       1:6      117.2  -1.05 -2.48
MgO        (1 1 0)     (1 0 0)                       1:9      111.5  -0.78 -2.85
substrates that match: 3 of 29
```

```
F3: P1, a b c 9.626 9.880 12.298, angles 67.7 75.3 83.6, from DFT, at this ordering's positions with shared sites taken as one
substrate  face        film plane  cells, film:substrate  area (Å²)  film's strains (%)
MgO        (1 1 0)     (1 0 0)                       1:9      111.5  +0.39 -1.17
Al2O3      (0 0 0 1)   (0 1 1)                       1:6      117.2  +0.96 -2.40
Pt         (1 1 1)     (1 0 0)                      1:17      113.6  +2.86 -1.76
substrates that match: 3 of 29
```

```
S4: P1, a b c 9.775 9.910 12.779, angles 67.7 71.5 78.9, from DFT, at this ordering's positions with shared sites taken as one
substrate  face        film plane  cells, film:substrate  area (Å²)  film's strains (%)
Au         (1 1 1)     (1 0 0)                      1:16      116.6  +1.48 -1.87
KCl        (0 0 1)     (0 1 0)                       1:6      116.5  +0.90 -2.55
substrates that match: 2 of 29
```

```
S153: P1, a b c 7.062 7.777 20.424, angles 86.4 88.1 88.3, from DFT
substrates that match: 0 of 29
```

```
S144: P1, a b c 7.052 10.725 15.502, angles 107.0 91.9 91.8, from DFT
substrate  face        film plane  cells, film:substrate  area (Å²)  film's strains (%)
TiO2       (1 1 0)     (0 1 -1)                      1:6      114.8  +2.70 -1.23
substrates that match: 1 of 29
```

```
S380: P1, a b c 7.104 7.202 10.993, angles 99.3 92.3 94.6, from DFT
substrate  face        film plane  cells, film:substrate  area (Å²)  film's strains (%)
MgF2       (1 1 0)     (1 0 0)                       1:4       78.8  +1.97 -1.17
Pt         (1 1 1)     (1 0 0)                      1:12       80.2  +2.86 -0.23
TiO2       (1 1 0)     (1 0 1)                       1:5       95.6  +1.37 -1.31
substrates that match: 3 of 29
```

```
S305: P1, a b c 7.140 9.416 10.121, angles 62.7 70.5 71.2, from DFT
substrate  face        film plane  cells, film:substrate  area (Å²)  film's strains (%)
InP        (1 1 0)     (0 1 1)                       1:3       73.5  +2.36 -1.12
Pt         (1 1 1)     (0 0 1)                      1:10       66.8  +2.96 +1.99
MgF2       (0 0 1)     (1 0 0)                       1:4       84.5  +2.24 -2.42
CdTe       (0 0 1)     (1 0 0)                       1:4       85.1  +2.63 -2.04
TiO2       (0 0 1)     (1 0 0)                       1:4       84.0  +1.97 -2.68
Cu         (1 1 1)     (1 1 1)                      1:16       87.8  +2.67 -2.71
substrates that match: 9 of 29, the first 6 shown
```

Those substrates' conventional cells, in Å, as relaxed in r²SCAN+rVV10:
```
Au       Fm-3m     4.103 4.103 4.103
Al2O3    R-3c      4.750 4.750 12.962
MgO      Fm-3m     4.187 4.187 4.187
Pt       Fm-3m     3.929 3.929 3.929
KCl      Fm-3m     6.230 6.230 6.230
TiO2     P4_2/mnm  4.583 4.583 2.951
MgF2     P4_2/mnm  4.595 4.595 3.030
InP      F-43m     5.887 5.887 5.887
CdTe     F-43m     6.523 6.523 6.523
Cu       Fm-3m     3.561 3.561 3.561
```
